# Piezoelectricity, polarisation and second harmonics: Cs3MgZnNiF9, polymorph F1

The nominal charges in Cs3MgZnNiF9 are Cs +1, Mg +2, Zn +2, Ni +2 and F -1.

Polymorph F1 of Cs3MgZnNiF9 has several orderings, and each that is calculated stands for those nearest to it. At 300 K, ordering F1-8 (C2/m) stands for 67%, ordering S5 (P2_1/m) stands for 17% and ordering F1-200 (P1) stands for 12% of the polymorph. Orderings that stand for the other 4% weren't taken further.

## Ordering F1-200 (P1)

### Strained cells

The point group 1 has no inversion centre, so a strain can polarise the crystal. The relaxed cell was strained in each of the six ways, in both senses, with the atoms held at their fractional places. Each cell gave its polarisation as a Berry phase, its stress and its forces, in r²SCAN+rVV10 with a Hubbard U of 3.97 eV on Ni in our DFT code, on a mesh of 4×3×3 k-points. Shears are engineering strains, and a positive stress is a tension. The phases are along the cell's three vectors, in cycles, and only their changes mean anything. For each cell our DFT code printed the axis, the mesh, and the electronic, ionic and total phases, and returned the stress in GPa, as xx, yy, zz, yz, xz and xy, and the forces in eV/Å:

```
strain xx +1%
b1 4×3×3 0.00610126 252.96031421 252.96641547
b2 4×3×3 -0.87187401 272.88087843 272.00900442
b3 4×3×3 0.33206033 276.65684297 276.98890330
stress 1.2266 0.4546 0.4667 -0.0086 0.0707 -0.0370
F1 -0.00138 0.00227 -0.00478
F2 -0.00058 0.00547 0.01188
F3 -0.00007 -0.01321 0.00257
F4 0.03828 0.01933 -0.03742
F5 -0.04188 0.03682 0.03764
F6 -0.02871 -0.05895 -0.00268
F7 -0.03796 -0.01938 0.03759
F8 0.03506 -0.04282 -0.05313
F9 0.03560 0.06875 0.00426
F10 -0.00160 0.00256 -0.00479
F11 0.00167 0.00178 0.00565
F12 -0.00039 -0.01312 0.00248
F13 0.05881 0.03176 -0.06108
F14 -0.04061 0.03661 0.03845
F15 -0.04079 -0.05194 -0.00810
F16 -0.03593 -0.02702 0.05169
F17 0.03389 -0.04274 -0.05477
F18 0.04123 0.05253 0.00859
F19 -0.00187 -0.00027 0.00070
F20 -0.00036 0.00032 0.00060
F21 0.00074 0.00796 -0.00109
F22 0.04113 0.02012 -0.03775
F23 -0.04056 0.03718 0.03810
F24 -0.04078 -0.05215 -0.00826
F25 -0.03743 -0.02186 0.04176
F26 0.04209 -0.03719 -0.03789
F27 0.02882 0.06450 0.00356
F28 -0.00932 -0.00066 0.00154
F29 -0.00035 0.00596 0.01200
F30 0.00013 -0.01367 0.00204
F31 0.04251 0.01995 -0.03882
F32 -0.02739 0.03572 0.04744
F33 -0.04040 -0.05302 -0.00858
F34 -0.03825 -0.02200 0.04233
F35 0.02871 -0.03972 -0.05118
F36 0.03445 0.06836 0.00420
Zn1 0.05800 -0.02475 0.04699
Zn2 -0.00346 0.00076 -0.00113
Zn3 0.05872 -0.02319 0.04615
Zn4 0.05593 -0.02560 0.04830
Mg1 -0.04936 0.02102 -0.04089
Mg2 0.04870 -0.02001 0.03769
Mg3 -0.05058 0.02140 -0.03923
Mg4 -0.05082 0.02188 -0.04082
Ni1 -0.06857 0.02126 -0.04340
Ni2 0.00484 -0.00011 -0.00095
Ni3 0.00437 -0.00038 -0.00067
Ni4 -0.00165 0.00067 0.00013
Cs1 -0.00089 -0.00346 0.00783
Cs2 0.00072 -0.00400 -0.00013
Cs3 -0.00249 0.00410 -0.00888
Cs4 -0.00076 -0.00369 0.00750
Cs5 0.00037 0.00176 0.00192
Cs6 -0.00261 0.00389 -0.00827
Cs7 0.00296 -0.00396 0.00620
Cs8 0.00188 -0.00060 0.00217
Cs9 -0.00226 0.00353 -0.00694
Cs10 0.00110 -0.00469 0.00864
Cs11 0.00289 0.00043 0.00097
Cs12 -0.00357 0.00550 -0.00792

strain xx -1%
b1 4×3×3 0.00650636 252.96031421 252.96682057
b2 4×3×3 -0.87191607 272.88087843 272.00896236
b3 4×3×3 0.33219167 276.65684297 276.98903464
stress -1.3162 -0.4847 -0.4920 0.0056 -0.0641 0.0335
F1 0.00194 -0.00243 0.00475
F2 0.00073 -0.00549 -0.01240
F3 0.00012 0.01395 -0.00280
F4 -0.04408 -0.02013 0.03888
F5 0.04499 -0.03957 -0.03939
F6 0.03096 0.06229 0.00392
F7 0.04358 0.02029 -0.03873
F8 -0.03792 0.04594 0.05583
F9 -0.03846 -0.07290 -0.00572
F10 0.00252 -0.00249 0.00409
F11 -0.00214 -0.00210 -0.00650
F12 0.00070 0.01340 -0.00285
F13 -0.06745 -0.03352 0.06492
F14 0.04375 -0.03971 -0.04093
F15 0.04364 0.05479 0.00941
F16 0.04173 0.02774 -0.05309
F17 -0.03639 0.04577 0.05682
F18 -0.04428 -0.05600 -0.00994
F19 0.00231 0.00037 -0.00102
F20 0.00020 -0.00018 0.00009
F21 -0.00113 -0.00827 0.00119
F22 -0.04688 -0.02097 0.03951
F23 0.04356 -0.04024 -0.03982
F24 0.04376 0.05536 0.00924
F25 0.04304 0.02293 -0.04447
F26 -0.04513 0.04044 0.03995
F27 -0.03128 -0.06791 -0.00409
F28 0.00999 0.00075 -0.00142
F29 0.00076 -0.00634 -0.01231
F30 0.00045 0.01386 -0.00178
F31 -0.04810 -0.02058 0.03967
F32 0.02942 -0.03805 -0.04897
F33 0.04336 0.05639 0.00984
F34 0.04408 0.02326 -0.04517
F35 -0.03116 0.04253 0.05430
F36 -0.03729 -0.07232 -0.00543
Zn1 -0.06315 0.02570 -0.04757
Zn2 0.00393 -0.00089 -0.00041
Zn3 -0.06404 0.02385 -0.04717
Zn4 -0.06130 0.02665 -0.05095
Mg1 0.05379 -0.02185 0.04256
Mg2 -0.05332 0.02068 -0.03950
Mg3 0.05538 -0.02167 0.04016
Mg4 0.05512 -0.02289 0.04327
Ni1 0.07538 -0.02169 0.04397
Ni2 -0.00535 -0.00002 0.00124
Ni3 -0.00543 0.00027 0.00217
Ni4 0.00150 -0.00076 -0.00050
Cs1 0.00133 0.00385 -0.00844
Cs2 -0.00065 0.00459 0.00024
Cs3 0.00234 -0.00446 0.00931
Cs4 0.00108 0.00425 -0.00804
Cs5 -0.00049 -0.00220 -0.00215
Cs6 0.00239 -0.00424 0.00932
Cs7 -0.00297 0.00430 -0.00732
Cs8 -0.00198 0.00087 -0.00215
Cs9 0.00240 -0.00389 0.00813
Cs10 -0.00060 0.00513 -0.00961
Cs11 -0.00295 -0.00069 -0.00073
Cs12 0.00364 -0.00576 0.00858

strain yy +1%
b1 4×3×3 0.00658527 252.96031421 252.96689948
b2 4×3×3 -0.87216733 272.88087843 272.00871109
b3 4×3×3 0.33227020 276.65684297 276.98911318
stress 0.4545 1.1414 0.4398 0.0177 -0.0001 0.0325
F1 0.01351 0.00411 -0.01004
F2 0.00324 0.00550 0.01545
F3 0.00138 -0.00245 0.00128
F4 0.00739 0.04366 -0.03387
F5 -0.02144 0.06281 0.02997
F6 -0.01872 -0.12658 -0.00093
F7 -0.00807 -0.04409 0.03383
F8 0.01363 -0.05982 -0.04061
F9 0.03026 0.10736 0.00722
F10 0.01394 0.00427 -0.01037
F11 0.00063 0.00234 0.00513
F12 0.00211 -0.00607 0.00185
F13 0.01532 0.03957 -0.03532
F14 -0.02091 0.06331 0.02988
F15 -0.02725 -0.11681 -0.00668
F16 -0.02139 -0.04154 0.03834
F17 0.01345 -0.05983 -0.04091
F18 0.02776 0.11523 0.00674
F19 0.00025 0.00039 -0.00019
F20 -0.00007 0.00051 0.00016
F21 -0.00742 0.01165 -0.00446
F22 0.00753 0.04431 -0.03366
F23 -0.02094 0.06242 0.02991
F24 -0.02823 -0.11629 -0.00691
F25 -0.02117 -0.04056 0.03583
F26 0.02108 -0.06210 -0.03011
F27 0.03055 0.10631 0.00780
F28 0.00515 0.00190 -0.00411
F29 0.00348 0.00585 0.01594
F30 0.00238 -0.00724 0.00203
F31 0.00776 0.04489 -0.03417
F32 -0.01296 0.05656 0.03717
F33 -0.02704 -0.11704 -0.00582
F34 -0.02141 -0.04077 0.03570
F35 0.01272 -0.05838 -0.04062
F36 0.02920 0.10703 0.00686
Zn1 0.00676 0.01964 0.00013
Zn2 -0.00587 -0.00277 -0.00172
Zn3 0.00745 0.01954 0.00014
Zn4 0.00572 0.02119 -0.00182
Mg1 0.00049 -0.01727 0.00163
Mg2 -0.00034 0.01482 -0.00233
Mg3 -0.00062 -0.01663 0.00310
Mg4 0.00011 -0.01917 0.00352
Ni1 -0.00680 -0.00623 -0.00201
Ni2 -0.00611 -0.00377 -0.00143
Ni3 -0.00676 -0.00448 -0.00109
Ni4 -0.00084 -0.00002 -0.00038
Cs1 0.00302 0.01827 -0.00375
Cs2 0.00007 0.00026 0.00010
Cs3 -0.00203 -0.01631 0.00310
Cs4 0.00413 0.01921 -0.00237
Cs5 0.00000 -0.00014 0.00025
Cs6 -0.00241 -0.01917 0.00277
Cs7 0.00150 0.01839 -0.00391
Cs8 -0.00045 -0.00053 0.00036
Cs9 -0.00202 -0.01690 0.00389
Cs10 0.00397 0.01951 -0.00366
Cs11 0.00018 -0.00016 -0.00003
Cs12 -0.00484 -0.01764 0.00319

strain yy -1%
b1 4×3×3 0.00601578 252.96031421 252.96632999
b2 4×3×3 -0.87162104 272.88087843 272.00925738
b3 4×3×3 0.33198514 276.65684297 276.98882811
stress -0.4847 -1.2246 -0.4638 -0.0144 -0.0038 -0.0253
F1 -0.01395 -0.00430 0.01023
F2 -0.00342 -0.00550 -0.01625
F3 -0.00155 0.00367 -0.00158
F4 -0.00711 -0.04405 0.03454
F5 0.02284 -0.06395 -0.03082
F6 0.01714 0.13495 0.00017
F7 0.00761 0.04464 -0.03417
F8 -0.01475 0.06108 0.04201
F9 -0.03065 -0.11327 -0.00749
F10 -0.01401 -0.00423 0.00989
F11 -0.00096 -0.00269 -0.00609
F12 -0.00216 0.00699 -0.00235
F13 -0.01565 -0.03986 0.03652
F14 0.02238 -0.06491 -0.03143
F15 0.02694 0.12315 0.00628
F16 0.02144 0.04149 -0.03849
F17 -0.01427 0.06108 0.04159
F18 -0.02770 -0.12199 -0.00639
F19 0.00005 -0.00029 -0.00004
F20 -0.00010 -0.00033 0.00050
F21 0.00808 -0.01347 0.00506
F22 -0.00692 -0.04469 0.03458
F23 0.02223 -0.06389 -0.03065
F24 0.02803 0.12298 0.00618
F25 0.02116 0.04093 -0.03748
F26 -0.02238 0.06373 0.03122
F27 -0.03097 -0.11193 -0.00724
F28 -0.00599 -0.00213 0.00501
F29 -0.00343 -0.00618 -0.01654
F30 -0.00214 0.00817 -0.00193
F31 -0.00697 -0.04513 0.03409
F32 0.01364 -0.05756 -0.03778
F33 0.02678 0.12385 0.00534
F34 0.02163 0.04136 -0.03740
F35 -0.01391 0.05967 0.04271
F36 -0.02957 -0.11278 -0.00690
Zn1 -0.00626 -0.02517 0.00199
Zn2 0.00697 0.00289 0.00034
Zn3 -0.00694 -0.02528 0.00135
Zn4 -0.00518 -0.02670 0.00165
Mg1 -0.00053 0.02115 -0.00196
Mg2 0.00039 -0.01887 0.00233
Mg3 0.00048 0.02094 -0.00381
Mg4 -0.00062 0.02286 -0.00290
Ni1 0.00739 0.01008 0.00125
Ni2 0.00632 0.00365 0.00172
Ni3 0.00646 0.00442 0.00261
Ni4 0.00067 0.00001 0.00007
Cs1 -0.00324 -0.02070 0.00430
Cs2 0.00002 0.00004 -0.00009
Cs3 0.00233 0.01855 -0.00382
Cs4 -0.00452 -0.02150 0.00287
Cs5 -0.00006 -0.00013 -0.00042
Cs6 0.00257 0.02164 -0.00279
Cs7 -0.00177 -0.02080 0.00389
Cs8 0.00056 0.00096 -0.00027
Cs9 0.00248 0.01923 -0.00381
Cs10 -0.00406 -0.02196 0.00384
Cs11 -0.00009 -0.00005 0.00032
Cs12 0.00526 0.02020 -0.00355

strain zz +1%
b1 4×3×3 0.00659740 252.96031421 252.96691161
b2 4×3×3 -0.87177229 272.88087843 272.00910614
b3 4×3×3 0.33217830 276.65684297 276.98902127
stress 0.4637 0.4397 1.1454 -0.0203 -0.0225 -0.0195
F1 0.01338 0.00431 -0.00625
F2 0.00139 0.00491 0.00342
F3 0.00304 -0.01640 0.00026
F4 0.00441 0.03264 -0.11212
F5 -0.02044 0.02601 0.08329
F6 -0.01251 -0.03766 0.00035
F7 -0.00489 -0.03288 0.11144
F8 0.01942 -0.02767 -0.07711
F9 0.00295 0.03884 -0.00339
F10 0.01379 0.00428 -0.00685
F11 -0.00511 -0.00022 -0.00586
F12 0.00316 -0.01599 0.00019
F13 0.02173 0.02554 -0.09179
F14 -0.01778 0.02662 0.08691
F15 -0.01215 -0.03042 0.00170
F16 -0.02428 -0.02880 0.09640
F17 0.01808 -0.02806 -0.07982
F18 0.01159 0.02993 -0.00119
F19 -0.00018 0.00031 -0.00077
F20 -0.00068 -0.00061 -0.00168
F21 -0.00207 0.00926 0.00001
F22 0.00647 0.03191 -0.11015
F23 -0.01866 0.02657 0.08458
F24 -0.01219 -0.02981 0.00023
F25 -0.01780 -0.03464 0.10892
F26 0.01976 -0.02565 -0.08268
F27 0.00884 0.04347 -0.00300
F28 0.00625 0.00252 -0.00466
F29 0.00119 0.00444 0.00393
F30 0.00263 -0.01566 0.00142
F31 0.00599 0.03196 -0.11177
F32 -0.01496 0.03793 0.10077
F33 -0.01167 -0.02963 -0.00031
F34 -0.01750 -0.03493 0.10970
F35 0.02508 -0.03103 -0.07873
F36 0.00335 0.04008 -0.00378
Zn1 0.01485 -0.01490 -0.01022
Zn2 -0.00166 0.00433 -0.00294
Zn3 0.01557 -0.01421 -0.00873
Zn4 0.01399 -0.01543 -0.01457
Mg1 -0.00807 0.01009 0.01162
Mg2 0.00759 -0.00862 -0.01145
Mg3 -0.00831 0.01077 0.01158
Mg4 -0.00814 0.01222 0.01346
Ni1 -0.01743 0.00590 0.00329
Ni2 -0.00412 0.00467 -0.00020
Ni3 -0.00436 0.00512 0.00032
Ni4 -0.00042 0.00031 -0.00068
Cs1 -0.00187 -0.01482 -0.00377
Cs2 0.00007 -0.00243 0.00078
Cs3 0.00292 0.01460 0.00365
Cs4 -0.00303 -0.01570 -0.00361
Cs5 0.00100 0.00101 0.00027
Cs6 0.00344 0.01461 0.00379
Cs7 -0.00361 -0.01532 -0.00301
Cs8 0.00166 0.00133 -0.00091
Cs9 0.00263 0.01334 0.00415
Cs10 -0.00371 -0.01481 -0.00635
Cs11 -0.00029 0.00196 -0.00202
Cs12 0.00168 0.01452 0.00391

strain zz -1%
b1 4×3×3 0.00600499 252.96031421 252.96631920
b2 4×3×3 -0.87202052 272.88087843 272.00885791
b3 4×3×3 0.33207701 276.65684297 276.98891998
stress -0.4952 -0.4638 -1.2326 0.0197 0.0128 0.0210
F1 -0.01405 -0.00468 0.00628
F2 -0.00146 -0.00524 -0.00393
F3 -0.00309 0.01719 -0.00029
F4 -0.00319 -0.03576 0.11948
F5 0.01971 -0.02724 -0.08833
F6 0.01255 0.03774 0.00056
F7 0.00345 0.03610 -0.11853
F8 -0.01882 0.02908 0.08154
F9 -0.00298 -0.03881 0.00235
F10 -0.01406 -0.00442 0.00618
F11 0.00543 0.00010 0.00598
F12 -0.00300 0.01637 -0.00033
F13 -0.02186 -0.02776 0.09756
F14 0.01697 -0.02833 -0.09289
F15 0.01232 0.02960 -0.00125
F16 0.02410 0.03094 -0.10161
F17 -0.01708 0.02946 0.08370
F18 -0.01190 -0.02965 0.00062
F19 0.00053 -0.00028 0.00056
F20 0.00058 0.00082 0.00253
F21 0.00180 -0.00975 -0.00013
F22 -0.00498 -0.03500 0.11778
F23 0.01785 -0.02814 -0.08945
F24 0.01239 0.02927 -0.00005
F25 0.01691 0.03806 -0.11714
F26 -0.01899 0.02733 0.08783
F27 -0.00925 -0.04345 0.00293
F28 -0.00733 -0.00290 0.00551
F29 -0.00102 -0.00508 -0.00425
F30 -0.00212 0.01592 -0.00105
F31 -0.00431 -0.03486 0.11832
F32 0.01291 -0.04028 -0.10707
F33 0.01183 0.02920 0.00090
F34 0.01684 0.03857 -0.11791
F35 -0.02482 0.03270 0.08401
F36 -0.00347 -0.03998 0.00297
Zn1 -0.01499 0.01712 0.01327
Zn2 0.00247 -0.00476 0.00187
Zn3 -0.01560 0.01631 0.01144
Zn4 -0.01396 0.01789 0.01575
Mg1 0.00834 -0.01173 -0.01301
Mg2 -0.00778 0.01022 0.01267
Mg3 0.00838 -0.01203 -0.01359
Mg4 0.00804 -0.01407 -0.01374
Ni1 0.01863 -0.00712 -0.00427
Ni2 0.00426 -0.00509 0.00069
Ni3 0.00393 -0.00554 0.00140
Ni4 0.00023 -0.00038 0.00044
Cs1 0.00243 0.01624 0.00401
Cs2 -0.00002 0.00277 -0.00087
Cs3 -0.00350 -0.01599 -0.00408
Cs4 0.00360 0.01734 0.00382
Cs5 -0.00112 -0.00126 -0.00044
Cs6 -0.00417 -0.01599 -0.00349
Cs7 0.00423 0.01678 0.00256
Cs8 -0.00171 -0.00110 0.00112
Cs9 -0.00298 -0.01473 -0.00374
Cs10 0.00458 0.01620 0.00641
Cs11 0.00044 -0.00223 0.00250
Cs12 -0.00211 -0.01570 -0.00411

strain yz +2%
b1 4×3×3 0.00603215 252.96031421 252.96634636
b2 4×3×3 -0.87194165 272.88087843 272.00893678
b3 4×3×3 0.33253975 276.65684297 276.98938273
stress -0.0272 0.0090 -0.0636 0.7613 -0.0283 -0.0292
F1 -0.00168 0.00313 -0.00139
F2 -0.00062 -0.00802 -0.00426
F3 0.00181 -0.00793 0.00765
F4 0.00573 -0.07514 0.07312
F5 -0.01895 0.07213 0.05134
F6 -0.00028 0.01399 -0.05752
F7 -0.00629 0.07416 -0.07411
F8 0.02570 -0.06253 -0.04023
F9 0.00480 0.01014 0.05552
F10 -0.00089 0.00302 -0.00224
F11 -0.00425 -0.00281 -0.00816
F12 0.00183 -0.00642 0.00756
F13 -0.01124 -0.05817 0.04723
F14 -0.01756 0.07173 0.05354
F15 -0.00798 -0.00288 -0.06871
F16 0.00303 0.05812 -0.05143
F17 0.02506 -0.06200 -0.04137
F18 0.00835 0.00304 0.06844
F19 0.00124 -0.00030 -0.00050
F20 -0.00031 -0.00031 -0.00150
F21 0.00256 -0.00267 -0.00459
F22 0.00505 -0.07390 0.07221
F23 -0.01797 0.07157 0.05313
F24 -0.00881 -0.00266 -0.06913
F25 -0.00618 0.07024 -0.07320
F26 0.02002 -0.07167 -0.05121
F27 -0.00567 0.00470 0.05134
F28 -0.00001 -0.00052 -0.00081
F29 0.00014 -0.00702 -0.00398
F30 0.00237 -0.00633 0.00704
F31 0.00510 -0.07509 0.07207
F32 -0.00380 0.06312 0.05501
F33 -0.00963 -0.00105 -0.06974
F34 -0.00682 0.07075 -0.07414
F35 0.01776 -0.05710 -0.03625
F36 0.00382 0.00955 0.05620
Zn1 -0.00989 -0.02013 -0.02262
Zn2 -0.00456 0.00023 0.00891
Zn3 -0.00969 -0.01688 -0.02104
Zn4 -0.01254 -0.01967 -0.02142
Mg1 0.01213 0.01573 0.01508
Mg2 -0.01316 -0.01294 -0.01148
Mg3 0.01224 0.01324 0.01469
Mg4 0.01184 0.01646 0.01866
Ni1 0.01533 0.00774 0.01061
Ni2 -0.00320 0.00301 0.00558
Ni3 -0.00366 0.00284 0.00679
Ni4 -0.00071 -0.00017 0.00129
Cs1 0.01053 -0.00893 -0.02987
Cs2 -0.00165 -0.00063 0.00148
Cs3 -0.00812 0.00866 0.03054
Cs4 0.00765 -0.00633 -0.03130
Cs5 -0.00032 0.00113 -0.00027
Cs6 -0.00740 0.00734 0.02893
Cs7 0.00870 -0.00878 -0.03268
Cs8 -0.00266 -0.00028 0.00246
Cs9 -0.00815 0.00728 0.02830
Cs10 0.01095 -0.01052 -0.02847
Cs11 0.00060 -0.00184 0.00149
Cs12 -0.00970 0.00857 0.02745

strain yz -2%
b1 4×3×3 0.00657857 252.96031421 252.96689278
b2 4×3×3 -0.87186234 272.88087843 272.00901609
b3 4×3×3 0.33171860 276.65684297 276.98856157
stress 0.0016 -0.0556 0.0170 -0.7593 0.0185 0.0299
F1 0.00129 -0.00316 0.00159
F2 0.00082 0.00830 0.00420
F3 -0.00169 0.00762 -0.00775
F4 -0.00367 0.07067 -0.06743
F5 0.01898 -0.07553 -0.05302
F6 0.00079 -0.00918 0.05747
F7 0.00408 -0.06956 0.06881
F8 -0.02678 0.06600 0.04110
F9 -0.00599 -0.01417 -0.05536
F10 0.00088 -0.00284 0.00181
F11 0.00427 0.00245 0.00784
F12 -0.00158 0.00556 -0.00774
F13 0.01175 0.05496 -0.04324
F14 0.01768 -0.07559 -0.05599
F15 0.00874 0.00744 0.06794
F16 -0.00381 -0.05500 0.04803
F17 -0.02588 0.06546 0.04162
F18 -0.00933 -0.00807 -0.06768
F19 -0.00090 0.00030 0.00028
F20 0.00016 0.00051 0.00227
F21 -0.00270 0.00298 0.00452
F22 -0.00280 0.06951 -0.06635
F23 0.01794 -0.07534 -0.05471
F24 0.00969 0.00741 0.06801
F25 0.00444 -0.06580 0.06619
F26 -0.02003 0.07559 0.05305
F27 0.00434 -0.00848 -0.05052
F28 -0.00098 0.00025 0.00177
F29 0.00032 0.00703 0.00410
F30 -0.00181 0.00531 -0.00671
F31 -0.00258 0.07082 -0.06707
F32 0.00337 -0.06638 -0.05689
F33 0.01050 0.00593 0.06888
F34 0.00524 -0.06601 0.06695
F35 -0.01892 0.06059 0.03804
F36 -0.00504 -0.01356 -0.05585
Zn1 0.01108 0.02213 0.02687
Zn2 0.00577 -0.00059 -0.00992
Zn3 0.01059 0.01866 0.02438
Zn4 0.01352 0.02198 0.02336
Mg1 -0.01224 -0.01749 -0.01664
Mg2 0.01320 0.01481 0.01275
Mg3 -0.01223 -0.01502 -0.01668
Mg4 -0.01247 -0.01874 -0.01952
Ni1 -0.01528 -0.00986 -0.01330
Ni2 0.00344 -0.00348 -0.00512
Ni3 0.00335 -0.00329 -0.00510
Ni4 0.00054 0.00015 -0.00154
Cs1 -0.01051 0.01037 0.03028
Cs2 0.00187 0.00110 -0.00146
Cs3 0.00822 -0.01014 -0.03127
Cs4 -0.00764 0.00780 0.03163
Cs5 0.00016 -0.00152 0.00003
Cs6 0.00726 -0.00842 -0.02888
Cs7 -0.00879 0.01020 0.03240
Cs8 0.00263 0.00043 -0.00247
Cs9 0.00828 -0.00863 -0.02795
Cs10 -0.01078 0.01183 0.02885
Cs11 -0.00052 0.00145 -0.00105
Cs12 0.00980 -0.00972 -0.02783

strain xz +2%
b1 4×3×3 0.00581867 252.96031421 252.96613288
b2 4×3×3 -0.87196127 272.88087843 272.00891716
b3 4×3×3 0.33198453 276.65684297 276.98882750
stress 0.1095 -0.0076 -0.0622 -0.0219 0.7425 -0.0095
F1 0.00664 0.00031 -0.00813
F2 -0.00953 -0.00301 -0.01115
F3 -0.00226 0.00427 -0.00424
F4 -0.05746 0.00869 0.01873
F5 0.07023 -0.01427 -0.02290
F6 -0.00561 -0.02194 -0.00946
F7 0.05623 -0.00816 -0.01762
F8 -0.05445 0.01337 0.02662
F9 0.01916 0.02274 0.01368
F10 0.00751 0.00094 -0.00915
F11 -0.00672 -0.00470 -0.01467
F12 -0.00212 0.00345 -0.00367
F13 -0.05975 -0.00344 0.03591
F14 0.07201 -0.01338 -0.01892
F15 -0.01255 -0.02030 -0.01510
F16 0.02681 -0.00441 -0.01946
F17 -0.05503 0.01299 0.02373
F18 0.01437 0.01874 0.01360
F19 0.00176 0.00085 -0.00193
F20 -0.00036 -0.00088 -0.00175
F21 0.00174 -0.00016 0.00227
F22 -0.05698 0.00682 0.02078
F23 0.06920 -0.01343 -0.01963
F24 -0.01344 -0.01931 -0.01424
F25 0.03295 -0.01121 -0.00719
F26 -0.06935 0.01579 0.02247
F27 0.01155 0.01925 0.01316
F28 0.01439 0.00161 -0.00305
F29 -0.01021 -0.00342 -0.01248
F30 -0.00247 0.00429 -0.00358
F31 -0.05917 0.00747 0.01989
F32 0.04579 0.01055 0.00785
F33 -0.01565 -0.01849 -0.01250
F34 0.03403 -0.01174 -0.00694
F35 -0.03686 0.00330 0.02202
F36 0.01881 0.02361 0.01555
Zn1 0.07754 -0.00876 -0.01308
Zn2 0.00174 -0.00622 -0.00221
Zn3 0.07675 -0.00964 -0.01220
Zn4 0.08181 -0.01288 -0.02191
Mg1 -0.07078 0.01066 0.01016
Mg2 0.06810 -0.01195 -0.00990
Mg3 -0.07139 0.01235 0.01109
Mg4 -0.07303 0.01097 0.01376
Ni1 -0.07476 0.01500 -0.00275
Ni2 0.00372 -0.00236 0.00848
Ni3 0.00333 -0.00276 0.00937
Ni4 0.00129 -0.00169 -0.00169
Cs1 0.01425 0.01106 -0.00968
Cs2 -0.00110 -0.00007 0.00020
Cs3 -0.01418 -0.00882 0.00957
Cs4 0.01614 0.00860 -0.01271
Cs5 0.00483 -0.00108 0.00011
Cs6 -0.01673 -0.00759 0.01225
Cs7 0.01177 0.01004 -0.01163
Cs8 0.00359 -0.00281 0.00017
Cs9 -0.01562 -0.00952 0.01075
Cs10 0.01300 0.01076 -0.01262
Cs11 -0.00005 -0.00019 -0.00183
Cs12 -0.01344 -0.00987 0.00777

strain xz -2%
b1 4×3×3 0.00679067 252.96031421 252.96710488
b2 4×3×3 -0.87182705 272.88087843 272.00905138
b3 4×3×3 0.33228726 276.65684297 276.98913023
stress -0.1605 -0.0147 0.0083 0.0247 -0.7423 0.0049
F1 -0.00636 -0.00033 0.00801
F2 0.00965 0.00345 0.01201
F3 0.00204 -0.00303 0.00417
F4 0.05445 -0.01087 -0.01391
F5 -0.07023 0.01213 0.01716
F6 0.00709 0.02381 0.00907
F7 -0.05353 0.01037 0.01328
F8 0.05382 -0.01084 -0.02089
F9 -0.02042 -0.02508 -0.01296
F10 -0.00682 -0.00073 0.00835
F11 0.00657 0.00492 0.01509
F12 0.00214 -0.00274 0.00337
F13 0.05526 0.00160 -0.03119
F14 -0.07200 0.01068 0.01214
F15 0.01443 0.02125 0.01408
F16 -0.02556 0.00521 0.01669
F17 0.05473 -0.01035 -0.01847
F18 -0.01633 -0.02025 -0.01246
F19 -0.00130 -0.00079 0.00166
F20 0.00017 0.00107 0.00249
F21 -0.00202 -0.00032 -0.00234
F22 0.05424 -0.00881 -0.01599
F23 -0.06934 0.01084 0.01366
F24 0.01532 0.02053 0.01300
F25 -0.03170 0.01286 0.00221
F26 0.06937 -0.01309 -0.01630
F27 -0.01300 -0.02137 -0.01177
F28 -0.01414 -0.00172 0.00371
F29 0.01054 0.00356 0.01355
F30 0.00277 -0.00358 0.00384
F31 0.05647 -0.00928 -0.01592
F32 -0.04728 -0.01266 -0.01449
F33 0.01743 0.01981 0.01138
F34 -0.03246 0.01361 0.00191
F35 0.03712 -0.00151 -0.01601
F36 -0.02017 -0.02590 -0.01452
Zn1 -0.07635 0.01023 0.00679
Zn2 -0.00104 0.00594 0.00027
Zn3 -0.07542 0.01100 0.00519
Zn4 -0.08028 0.01485 0.01374
Mg1 0.07137 -0.01201 -0.00310
Mg2 -0.06852 0.01333 0.00272
Mg3 0.07179 -0.01359 -0.00477
Mg4 0.07341 -0.01278 -0.00616
Ni1 0.07568 -0.01580 0.00980
Ni2 -0.00428 0.00217 -0.00906
Ni3 -0.00446 0.00257 -0.00877
Ni4 -0.00139 0.00167 0.00132
Cs1 -0.01404 -0.00979 0.01028
Cs2 0.00124 0.00050 -0.00029
Cs3 0.01418 0.00745 -0.01043
Cs4 -0.01586 -0.00724 0.01335
Cs5 -0.00481 0.00071 -0.00036
Cs6 0.01649 0.00637 -0.01228
Cs7 -0.01182 -0.00865 0.01186
Cs8 -0.00351 0.00300 -0.00022
Cs9 0.01574 0.00831 -0.01072
Cs10 -0.01261 -0.00931 0.01310
Cs11 0.00010 -0.00016 0.00219
Cs12 0.01344 0.00878 -0.00802

strain xy +2%
b1 4×3×3 0.00671163 252.96031421 252.96702584
b2 4×3×3 -0.87219835 272.88087843 272.00868007
b3 4×3×3 0.33205793 276.65684297 276.98890090
stress -0.1050 0.0322 -0.0525 -0.0290 -0.0084 0.7354
F1 -0.00392 -0.00791 0.00097
F2 -0.00406 -0.00420 -0.00355
F3 0.01101 -0.01451 0.00264
F4 0.02817 0.02945 0.01049
F5 0.07157 -0.03898 -0.02474
F6 -0.05961 0.00257 -0.00234
F7 -0.02830 -0.03009 -0.00997
F8 -0.06530 0.04303 0.03320
F9 0.07732 0.04634 0.00594
F10 -0.00299 -0.00774 0.00037
F11 -0.00538 -0.00225 -0.00484
F12 0.01058 -0.01204 0.00239
F13 0.02796 0.02858 -0.00084
F14 0.07163 -0.03867 -0.02362
F15 -0.09372 -0.03272 -0.00907
F16 -0.01360 -0.02407 -0.00591
F17 -0.06467 0.04301 0.03191
F18 0.09354 0.03417 0.00872
F19 -0.00021 -0.00013 0.00046
F20 0.00014 -0.00032 0.00026
F21 -0.00292 -0.00463 0.00200
F22 0.03013 0.02947 0.00906
F23 0.07261 -0.03651 -0.02358
F24 -0.09470 -0.03426 -0.00955
F25 -0.01619 -0.01982 -0.01341
F26 -0.07250 0.03819 0.02558
F27 0.05167 0.03121 -0.00301
F28 -0.00733 -0.00096 0.00159
F29 -0.00358 -0.00394 -0.00336
F30 0.01093 -0.01273 0.00316
F31 0.02937 0.02899 0.00896
F32 0.04001 -0.01961 -0.01162
F33 -0.09466 -0.03233 -0.00970
F34 -0.01631 -0.01995 -0.01390
F35 -0.04306 0.02878 0.02654
F36 0.07625 0.04486 0.00557
Zn1 -0.04217 -0.02530 -0.01120
Zn2 0.00163 -0.00738 -0.00614
Zn3 -0.03956 -0.02307 -0.01121
Zn4 -0.04388 -0.03398 -0.01441
Mg1 0.03787 0.02167 0.01321
Mg2 -0.03677 -0.02034 -0.01429
Mg3 0.03810 0.02223 0.01331
Mg4 0.04023 0.02483 0.01374
Ni1 0.04190 0.01377 0.01655
Ni2 -0.00342 0.00361 -0.00286
Ni3 -0.00440 0.00336 -0.00277
Ni4 0.00131 -0.00188 -0.00119
Cs1 -0.00619 0.00007 0.01090
Cs2 -0.00466 -0.00030 -0.00166
Cs3 0.01081 -0.00059 -0.00799
Cs4 -0.00546 0.00098 0.00844
Cs5 0.00296 -0.00167 -0.00041
Cs6 0.00674 0.00064 -0.00742
Cs7 -0.01080 -0.00047 0.00870
Cs8 -0.00099 -0.00378 -0.00264
Cs9 0.00801 0.00022 -0.00873
Cs10 -0.00746 0.00085 0.01066
Cs11 -0.00083 -0.00095 0.00071
Cs12 0.00721 -0.00276 -0.01010

strain xy -2%
b1 4×3×3 0.00591499 252.96031421 252.96622920
b2 4×3×3 -0.87161562 272.88087843 272.00926280
b3 4×3×3 0.33220600 276.65684297 276.98904897
stress 0.0365 -0.0837 0.0286 0.0298 0.0052 -0.7297
F1 0.00426 0.00781 -0.00111
F2 0.00406 0.00408 0.00326
F3 -0.01073 0.01326 -0.00228
F4 -0.02951 -0.03078 -0.00868
F5 -0.06417 0.03486 0.02145
F6 0.06150 0.00687 0.00228
F7 0.02942 0.03156 0.00847
F8 0.05822 -0.03848 -0.02921
F9 -0.08381 -0.05622 -0.00797
F10 0.00377 0.00785 -0.00121
F11 0.00497 0.00206 0.00414
F12 -0.01010 0.01046 -0.00221
F13 -0.02914 -0.03045 0.00390
F14 -0.06422 0.03411 0.01956
F15 0.09883 0.04294 0.01010
F16 0.01400 0.02561 0.00421
F17 0.05801 -0.03857 -0.02860
F18 -0.09890 -0.04497 -0.00977
F19 0.00059 0.00016 -0.00074
F20 -0.00029 0.00043 0.00043
F21 0.00267 0.00423 -0.00207
F22 -0.03114 -0.03092 -0.00697
F23 -0.06542 0.03221 0.02029
F24 0.09993 0.04474 0.01029
F25 0.01698 0.02138 0.01089
F26 0.06527 -0.03373 -0.02196
F27 -0.05524 -0.03869 0.00274
F28 0.00671 0.00060 -0.00086
F29 0.00385 0.00340 0.00326
F30 -0.01018 0.01103 -0.00233
F31 -0.03015 -0.03020 -0.00784
F32 -0.03557 0.01663 0.00937
F33 0.09980 0.04315 0.01060
F34 0.01728 0.02169 0.01126
F35 0.03776 -0.02507 -0.02272
F36 -0.08257 -0.05456 -0.00732
Zn1 0.04020 0.02872 0.01005
Zn2 0.00018 0.00784 0.00449
Zn3 0.03744 0.02633 0.00955
Zn4 0.04229 0.03737 0.01099
Mg1 -0.03477 -0.02511 -0.01082
Mg2 0.03370 0.02374 0.01173
Mg3 -0.03523 -0.02514 -0.01154
Mg4 -0.03794 -0.02822 -0.01049
Ni1 -0.03954 -0.01769 -0.01431
Ni2 0.00323 -0.00323 0.00283
Ni3 0.00379 -0.00286 0.00398
Ni4 -0.00128 0.00183 0.00082
Cs1 0.00566 -0.00206 -0.01019
Cs2 0.00486 0.00068 0.00169
Cs3 -0.01025 0.00196 0.00711
Cs4 0.00477 -0.00285 -0.00785
Cs5 -0.00301 0.00140 0.00016
Cs6 -0.00632 0.00123 0.00723
Cs7 0.01021 -0.00113 -0.00840
Cs8 0.00107 0.00420 0.00269
Cs9 -0.00729 0.00158 0.00860
Cs10 0.00694 -0.00281 -0.01034
Cs11 0.00078 0.00093 -0.00037
Cs12 -0.00624 0.00483 0.00971
```

A change of one cycle is a polarisation of one electron's charge times that vector over the volume. For the strain zz the phases change by 0.00059, 0.00025, 0.00010 over 2%. Multiplying by the unstrained vectors, dividing by 953.71 Å³ and by the strain, and taking 1 e/Å² as 16.022 C/m² gives 0.005, 0.002, 0.001 C/m² along x, y and z. Here and below a 3×6 matrix has the polarisation along x, y and z as rows and the strains xx, yy, zz, yz, xz and xy as columns. With the atoms held, and averaged over the symmetry, the piezoelectric tensor e in C/m² is:

```
-0.003   0.004   0.005  -0.001  -0.004   0.002
 0.000  -0.004   0.002   0.000  -0.001  -0.003
-0.001   0.003   0.001   0.004  -0.001  -0.001
```

Real atoms don't stay put. The strain's forces on them, Λ, shift them by Φ⁻¹Λ, where Φ is the force constants, and the Born charges turn those shifts into a polarisation. The shifts, in Å for a strain of 1, are the following for one atom of each site, along x, y and z:

| Site | xx | yy | zz | yz | xz | xy |
| --- | --- | --- | --- | --- | --- | --- |
| F1 | -0.16 0.04 -0.11 | 0.10 0.08 -0.16 | 0.14 0.01 0.03 | 0.01 0.05 -0.04 | 0.10 0.03 -0.13 | 0.01 -0.11 0.05 |
| F2 | -0.16 0.11 0.13 | -0.03 0.07 0.17 | 0.00 0.02 -0.10 | 0.04 -0.12 -0.07 | -0.17 0.01 -0.06 | -0.01 -0.01 -0.01 |
| F3 | -0.08 -0.13 0.02 | 0.07 0.20 0.03 | -0.03 -0.21 -0.03 | 0.03 -0.07 0.05 | -0.01 0.03 -0.03 | 0.14 -0.07 0.05 |
| F4 | 0.67 0.12 -0.22 | 0.02 0.43 0.03 | -0.24 0.12 -1.12 | 0.18 -0.51 0.41 | -0.78 0.16 0.13 | 0.40 0.40 0.20 |
| F5 | -0.53 0.29 0.00 | -0.02 0.64 -0.01 | 0.08 -0.01 1.19 | -0.01 0.61 0.31 | 0.59 0.02 0.04 | 0.70 -0.09 0.00 |
| F6 | -0.43 -0.19 -0.24 | 0.08 -1.60 0.07 | 0.09 0.00 0.21 | -0.02 0.18 -0.64 | -0.23 -0.10 -0.02 | -0.70 0.20 -0.02 |
| F7 | -0.71 -0.11 0.21 | -0.04 -0.47 0.00 | 0.20 -0.13 1.07 | -0.19 0.49 -0.40 | 0.67 -0.20 -0.16 | -0.38 -0.46 -0.19 |
| F8 | 0.55 -0.37 -0.18 | -0.09 -0.71 -0.15 | -0.03 0.12 -1.05 | 0.08 -0.55 -0.20 | -0.42 0.00 0.08 | -0.63 0.16 0.07 |
| F9 | 0.55 0.39 0.21 | 0.00 1.21 0.02 | -0.15 0.14 -0.17 | 0.01 -0.01 0.67 | 0.28 0.07 0.09 | 0.77 0.10 0.02 |
| F10 | -0.15 0.05 -0.09 | 0.11 0.08 -0.13 | 0.12 -0.02 0.03 | -0.01 0.03 -0.07 | 0.06 0.03 -0.14 | -0.02 -0.09 0.03 |
| F11 | -0.01 0.02 0.10 | 0.02 0.02 0.06 | -0.06 0.04 -0.08 | -0.01 -0.08 -0.06 | -0.04 -0.01 -0.10 | -0.10 -0.04 0.01 |
| F12 | -0.18 -0.19 -0.01 | 0.01 0.08 0.02 | -0.05 -0.22 -0.04 | 0.01 -0.05 0.09 | -0.08 0.00 -0.05 | 0.17 -0.03 0.04 |
| F13 | 0.91 0.26 -0.50 | 0.16 0.31 0.02 | -0.05 0.13 -0.99 | 0.10 -0.48 0.34 | -0.70 0.09 0.31 | 0.30 0.47 0.09 |
| F14 | -0.48 0.32 0.01 | 0.00 0.70 0.03 | 0.09 -0.07 1.27 | -0.04 0.59 0.30 | 0.58 0.00 0.09 | 0.68 -0.12 0.00 |
| F15 | -0.51 -0.20 -0.24 | 0.00 -1.33 -0.04 | 0.08 -0.01 0.29 | -0.02 0.06 -0.70 | -0.16 -0.06 -0.04 | -0.80 0.01 -0.04 |
| F16 | -0.63 -0.20 0.34 | -0.19 -0.48 0.07 | 0.00 -0.09 1.05 | -0.17 0.53 -0.35 | 0.49 -0.17 -0.17 | -0.28 -0.39 -0.17 |
| F17 | 0.53 -0.40 -0.20 | -0.08 -0.71 -0.14 | -0.09 0.09 -1.14 | 0.06 -0.57 -0.20 | -0.48 -0.01 0.03 | -0.66 0.16 0.03 |
| F18 | 0.54 0.22 0.27 | -0.08 1.29 -0.01 | -0.05 0.03 -0.23 | 0.06 -0.06 0.73 | 0.18 0.06 0.01 | 0.88 -0.04 0.07 |
| F19 | -0.03 -0.03 0.07 | -0.02 0.02 0.01 | -0.03 -0.02 -0.07 | 0.00 -0.02 -0.02 | -0.06 0.02 -0.07 | 0.00 -0.02 0.01 |
| F20 | -0.01 -0.04 0.01 | 0.01 0.03 -0.04 | 0.03 -0.04 -0.04 | 0.03 -0.02 -0.01 | 0.06 0.00 -0.06 | 0.01 -0.06 0.01 |
| F21 | 0.09 0.11 0.08 | -0.01 0.01 -0.02 | 0.04 0.09 -0.04 | -0.03 -0.02 -0.07 | 0.07 0.02 -0.05 | -0.12 -0.07 -0.03 |
| F22 | 0.73 0.12 -0.22 | 0.03 0.44 -0.02 | -0.19 0.13 -1.09 | 0.21 -0.51 0.42 | -0.60 0.18 0.20 | 0.39 0.42 0.16 |
| F23 | -0.56 0.37 0.00 | -0.04 0.63 0.04 | 0.08 -0.11 1.17 | -0.01 0.59 0.30 | 0.50 -0.01 0.03 | 0.74 -0.08 0.01 |
| F24 | -0.49 -0.18 -0.24 | 0.02 -1.29 0.00 | 0.04 -0.02 0.21 | -0.06 0.05 -0.69 | -0.23 -0.07 -0.05 | -0.85 0.00 -0.08 |
| F25 | -0.61 -0.12 0.25 | -0.24 -0.47 0.02 | 0.09 -0.09 1.18 | -0.19 0.54 -0.39 | 0.57 -0.19 -0.05 | -0.25 -0.32 -0.19 |
| F26 | 0.54 -0.33 -0.01 | 0.01 -0.65 -0.02 | -0.12 0.07 -1.20 | 0.00 -0.59 -0.28 | -0.62 -0.01 -0.07 | -0.70 0.05 0.00 |
| F27 | 0.41 0.33 0.22 | 0.08 1.21 0.04 | -0.07 0.18 -0.29 | -0.06 0.01 0.64 | 0.24 0.08 0.06 | 0.60 0.07 -0.04 |
| F28 | -0.19 0.02 -0.02 | 0.09 0.04 -0.08 | 0.10 0.04 -0.09 | -0.03 0.03 -0.08 | 0.10 0.01 -0.06 | -0.09 -0.06 0.00 |
| F29 | -0.13 0.11 0.14 | 0.02 0.10 0.17 | -0.02 -0.01 -0.11 | 0.05 -0.10 -0.10 | -0.15 0.01 -0.09 | -0.05 -0.02 -0.05 |
| F30 | -0.15 -0.23 -0.04 | 0.03 0.11 0.00 | -0.06 -0.21 -0.03 | 0.05 -0.04 0.08 | -0.04 0.01 -0.04 | 0.15 -0.09 0.04 |
| F31 | 0.76 0.12 -0.23 | 0.07 0.50 0.02 | -0.20 0.13 -1.07 | 0.19 -0.54 0.41 | -0.70 0.17 0.21 | 0.35 0.41 0.16 |
| F32 | -0.41 0.33 0.05 | 0.11 0.53 0.10 | 0.08 0.14 1.39 | -0.03 0.69 0.32 | 0.43 0.12 0.18 | 0.52 0.01 0.02 |
| F33 | -0.54 -0.20 -0.30 | 0.04 -1.34 0.05 | 0.01 -0.05 0.15 | -0.07 0.06 -0.72 | -0.34 -0.08 -0.04 | -0.89 0.02 -0.07 |
| F34 | -0.63 -0.13 0.26 | -0.24 -0.47 0.02 | 0.07 -0.18 1.16 | -0.21 0.52 -0.39 | 0.58 -0.22 -0.07 | -0.30 -0.38 -0.23 |
| F35 | 0.40 -0.40 -0.18 | -0.07 -0.68 -0.15 | 0.05 0.02 -1.14 | 0.03 -0.57 -0.18 | -0.39 -0.03 0.03 | -0.61 0.08 0.07 |
| F36 | 0.52 0.40 0.20 | -0.02 1.19 0.00 | -0.12 0.22 -0.21 | 0.03 0.01 0.70 | 0.31 0.10 0.12 | 0.80 0.12 0.03 |
| Zn1 | 0.44 -0.28 0.47 | -0.11 0.39 -0.15 | -0.07 -0.26 -0.28 | -0.05 -0.16 -0.21 | 0.48 -0.06 -0.13 | -0.24 -0.17 -0.05 |
| Zn2 | 0.10 0.04 -0.08 | -0.01 -0.18 0.02 | 0.00 0.11 0.08 | -0.04 0.09 0.06 | -0.02 -0.02 0.13 | -0.03 0.12 -0.02 |
| Zn3 | 0.45 -0.22 0.48 | -0.12 0.45 -0.12 | -0.02 -0.19 -0.24 | -0.02 -0.15 -0.19 | 0.49 -0.03 -0.10 | -0.20 -0.17 -0.03 |
| Zn4 | 0.34 -0.33 0.56 | -0.10 0.45 -0.08 | -0.06 -0.25 -0.33 | -0.05 -0.16 -0.21 | 0.48 -0.04 -0.18 | -0.29 -0.24 -0.05 |
| Mg1 | -0.43 0.16 -0.33 | 0.11 -0.26 0.15 | 0.03 0.04 0.18 | 0.06 0.07 0.10 | -0.45 0.05 0.04 | 0.22 0.14 0.06 |
| Mg2 | 0.37 -0.19 0.40 | -0.13 0.29 -0.09 | -0.05 -0.09 -0.24 | -0.06 -0.11 -0.10 | 0.34 -0.06 -0.10 | -0.20 -0.20 -0.06 |
| Mg3 | -0.36 0.11 -0.39 | 0.14 -0.24 0.03 | 0.09 0.05 0.20 | 0.08 0.09 0.12 | -0.30 0.06 0.03 | 0.22 0.09 0.07 |
| Mg4 | -0.34 0.20 -0.34 | 0.18 -0.19 0.12 | 0.09 0.09 0.22 | 0.06 0.07 0.09 | -0.36 0.06 0.04 | 0.19 0.11 0.04 |
| Ni1 | -0.29 0.25 -0.35 | 0.20 -0.31 0.11 | 0.12 0.19 0.20 | 0.02 0.11 0.11 | -0.35 0.05 0.07 | 0.13 0.14 0.04 |
| Ni2 | 0.13 0.00 -0.02 | -0.05 -0.08 -0.02 | 0.02 0.10 0.08 | 0.00 0.04 0.04 | 0.07 0.00 0.10 | 0.03 0.07 -0.01 |
| Ni3 | 0.15 0.01 -0.02 | -0.03 -0.05 0.00 | -0.02 0.04 0.07 | -0.02 0.02 0.04 | 0.03 -0.02 0.08 | -0.01 0.04 -0.04 |
| Ni4 | 0.00 0.02 -0.01 | -0.02 -0.02 0.01 | -0.02 -0.02 -0.02 | 0.00 0.00 0.01 | -0.06 -0.03 -0.01 | 0.01 -0.03 0.01 |
| Cs1 | 0.20 -0.14 0.29 | -0.05 0.71 -0.21 | -0.22 -0.52 -0.12 | 0.17 -0.13 -0.57 | 0.36 0.16 -0.06 | -0.15 0.13 0.18 |
| Cs2 | -0.01 -0.13 0.02 | -0.01 0.00 -0.01 | 0.09 -0.12 0.03 | -0.04 -0.02 -0.01 | -0.03 -0.01 -0.02 | -0.13 -0.03 -0.04 |
| Cs3 | -0.28 0.19 -0.34 | 0.08 -0.66 0.20 | 0.27 0.52 0.14 | -0.12 0.14 0.59 | -0.36 -0.15 0.07 | 0.28 -0.14 -0.12 |
| Cs4 | 0.19 -0.12 0.26 | -0.06 0.69 -0.16 | -0.25 -0.57 -0.07 | 0.11 -0.09 -0.55 | 0.41 0.10 -0.07 | -0.16 0.14 0.14 |
| Cs5 | -0.01 0.04 0.06 | 0.04 0.05 0.02 | 0.06 0.01 0.02 | 0.00 0.01 -0.01 | 0.14 -0.01 0.01 | 0.04 -0.05 0.01 |
| Cs6 | -0.26 0.16 -0.33 | 0.12 -0.75 0.18 | 0.31 0.53 0.16 | -0.11 0.13 0.56 | -0.41 -0.10 0.11 | 0.20 -0.07 -0.13 |
| Cs7 | 0.31 -0.14 0.23 | -0.10 0.63 -0.20 | -0.30 -0.52 -0.06 | 0.13 -0.10 -0.60 | 0.35 0.15 -0.04 | -0.27 0.14 0.12 |
| Cs8 | 0.13 -0.05 0.10 | 0.06 0.00 0.04 | 0.07 0.02 -0.03 | -0.03 -0.01 0.03 | 0.07 -0.03 -0.02 | 0.01 -0.06 -0.02 |
| Cs9 | -0.29 0.13 -0.28 | 0.07 -0.67 0.20 | 0.23 0.52 0.11 | -0.14 0.10 0.56 | -0.43 -0.13 0.06 | 0.22 -0.10 -0.13 |
| Cs10 | 0.26 -0.18 0.32 | -0.06 0.70 -0.23 | -0.31 -0.45 -0.22 | 0.16 -0.12 -0.53 | 0.34 0.17 -0.08 | -0.18 0.16 0.14 |
| Cs11 | 0.12 0.00 0.07 | 0.00 0.04 -0.02 | -0.08 0.05 -0.11 | 0.01 -0.04 0.01 | -0.03 0.00 -0.05 | 0.01 -0.02 0.01 |
| Cs12 | -0.29 0.19 -0.31 | -0.05 -0.69 0.19 | 0.18 0.52 0.13 | -0.18 0.12 0.52 | -0.36 -0.16 0.06 | 0.12 -0.17 -0.17 |

They add this to e, in C/m²:

```
 0.035   0.003   0.008  -0.002   0.020  -0.010
-0.013   0.010  -0.010  -0.004  -0.002  -0.004
 0.023   0.000  -0.003  -0.006   0.000  -0.002
```

So the whole tensor is:

```
 0.032   0.007   0.013  -0.003   0.016  -0.008
-0.012   0.006  -0.007  -0.004  -0.003  -0.007
 0.021   0.002  -0.002  -0.002  -0.001  -0.003
```

Its largest entry has a size of 0.03 ± 0.01 C/m². None of the tests changes it in these digits.

The same shifts lower the elastic constants by ΛᵀΦ⁻¹Λ/V, from a mean of 121.4 GPa for C₁₁, C₂₂ and C₃₃ with the atoms held to 91.9. At zero field, in GPa, they are:

```
103.6   33.7   36.2   -1.8    8.8   -4.6
 33.7   86.0   35.2    0.3   -0.8    0.7
 36.2   35.2   86.1   -0.4    0.3   -0.4
 -1.8    0.3   -0.4   25.7   -1.0    0.4
  8.8   -0.8    0.3   -1.0   29.5   -2.1
 -4.6    0.7   -0.4    0.4   -2.1   26.6
```

The response to a stress is d = e C⁻¹, in pC/N:

```
 0.26  -0.03   0.05  -0.08   0.44  -0.22
-0.15   0.17  -0.09  -0.17  -0.08  -0.29
 0.26  -0.03  -0.12  -0.08  -0.13  -0.08
```

Over all directions, the largest longitudinal coefficient, the charge on two faces for a force across them, is 0.5 ± 0.1 pC/N, along (0.90, -0.18, 0.39). None of the tests changes it in these digits. The strained cells' mesh, cutoff and step weren't tested, and aren't in these error bars. In Kelvin's form, which doubles the shear constants, the lowest eigenvalue of the elastic constants is 50.0 GPa.

The log of the vibrations tells of the spins and the U.

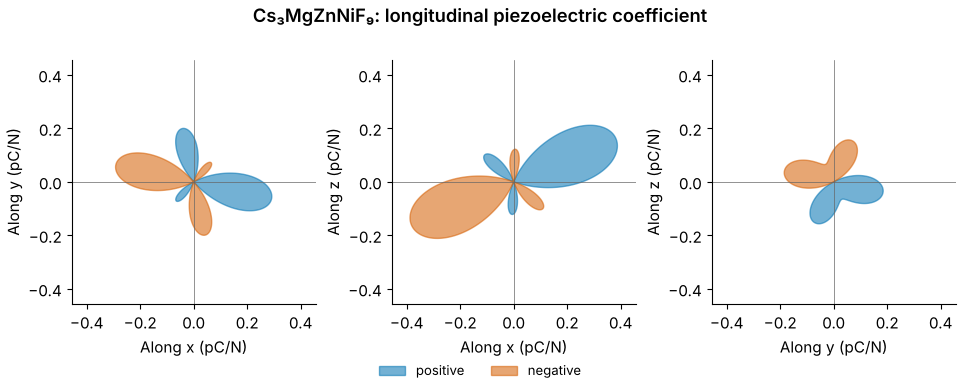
The longitudinal piezoelectric coefficient of ordering F1-200 (P1) in the three Cartesian planes. The distance from the centre is its size along that direction, and the colour its sign. A plane that looks empty has almost none.

### Polarisation

The point group 1 is polar. A polarisation has a meaning only against a non-polar reference, and the nearest centrosymmetric arrangement that was found in this cell needs an atom to move by 2.00 Å, so none is given.

### Second harmonics

The second-harmonic coefficients weren't calculated, since third-order perturbation theory was used only without spin.

These values belong to single orderings and aren't averaged. A disordered crystal that holds each ordering and its inverse equally has no net piezoelectricity, polarisation or second harmonic.

The error bars are numerical, and rounded up. They leave out the functional's own error, which is usually the larger, and all effects of temperature.

```
Our DFT code, r²SCAN+rVV10+U with spin, the stress and forces of a strained cell: 60 atoms (P1 at rest), 4×3×3 k-points, 500 eV, 60 s (median of 12 runs) on one NVIDIA GB200 GPU
```

## Limits

All values are at 0 K, for a single domain.
